# Piezoelectricity, polarisation and second harmonics: Ba5VSe4N2, polymorph S1

The nominal charges in Ba5VSe4N2 are Ba +2, V +4, Se -2 and N -3.

## Strained cells

The point group 2 has no inversion centre, so a strain can polarise the crystal. The relaxed cell was strained in each of the six ways, in both senses, with the atoms held at their fractional places. Each cell gave its polarisation as a Berry phase, its stress and its forces, in r²SCAN+rVV10 with a Hubbard U of 5.05 eV on V in our DFT code, on a mesh of 5×5×2 k-points. Shears are engineering strains, and a positive stress is a tension. The phases are along the cell's three vectors, in cycles, and only their changes mean anything. For each cell our DFT code printed the axis, the mesh, and the electronic, ionic and total phases, and returned the stress in GPa, as xx, yy, zz, yz, xz and xy, and the forces in eV/Å:

```
strain xx +1%
b1 5×5×2 0.02725701 86.81937380 86.84663081
b2 5×5×2 -0.00000000 137.00000000 137.00000000
b3 5×5×2 0.00000000 137.00000000 137.00000000
stress 0.8985 0.1864 0.2558 0.0000 0.0108 0.0000
N1 0.01510 0.00625 -0.05786
N2 0.01420 0.01394 0.00994
N3 -0.01420 0.01394 -0.00994
N4 -0.01510 0.00625 0.05786
V1 -0.00847 -0.01923 0.01889
V2 0.00847 -0.01923 -0.01889
Se1 -0.00410 0.00111 0.00342
Se2 0.01677 0.00741 0.01641
Se3 -0.01677 0.00741 -0.01641
Se4 0.00410 0.00111 -0.00342
Se5 -0.00244 0.00004 -0.00196
Se6 0.00232 0.00022 0.00607
Se7 0.00244 0.00004 0.00196
Se8 -0.00232 0.00022 -0.00607
Ba1 -0.00186 -0.00027 -0.00428
Ba2 -0.00170 0.00005 0.00844
Ba3 0.00170 0.00005 -0.00844
Ba4 0.00186 -0.00027 0.00428
Ba5 0.07295 -0.00624 0.00735
Ba6 -0.07295 -0.00624 -0.00735
Ba7 -0.00084 -0.00015 0.00231
Ba8 -0.04310 -0.00311 0.03676
Ba9 0.04310 -0.00311 -0.03676
Ba10 0.00084 -0.00015 -0.00231

strain xx -1%
b1 5×5×2 0.03082147 86.81937380 86.85019527
b2 5×5×2 -0.00000000 137.00000000 137.00000000
b3 5×5×2 0.00000000 137.00000000 137.00000000
stress -1.0014 -0.1945 -0.2655 0.0000 -0.0084 0.0000
N1 -0.02430 -0.00501 0.05537
N2 -0.01402 -0.01190 -0.01098
N3 0.01402 -0.01190 0.01098
N4 0.02430 -0.00501 -0.05537
V1 0.01251 0.01588 -0.01401
V2 -0.01251 0.01588 0.01401
Se1 0.00455 -0.00162 -0.00271
Se2 -0.02107 -0.00875 -0.01425
Se3 0.02107 -0.00875 0.01425
Se4 -0.00455 -0.00162 0.00271
Se5 0.00260 -0.00001 0.00143
Se6 -0.00201 -0.00007 -0.00557
Se7 -0.00260 -0.00001 -0.00143
Se8 0.00201 -0.00007 0.00557
Ba1 0.00204 0.00033 0.00559
Ba2 0.00193 -0.00006 -0.00873
Ba3 -0.00193 -0.00006 0.00873
Ba4 -0.00204 0.00033 -0.00559
Ba5 -0.08059 0.00739 -0.00915
Ba6 0.08059 0.00739 0.00915
Ba7 0.00043 0.00019 -0.00291
Ba8 0.04705 0.00363 -0.04214
Ba9 -0.04705 0.00363 0.04214
Ba10 -0.00043 0.00019 0.00291

strain yy +1%
b1 5×5×2 0.02778840 86.81937380 86.84716221
b2 5×5×2 -0.00000000 137.00000000 137.00000000
b3 5×5×2 -0.00000000 137.00000000 137.00000000
stress 0.1862 1.2112 0.1970 0.0000 0.0425 0.0000
N1 0.01353 -0.01135 -0.00560
N2 -0.00088 -0.01327 -0.00377
N3 0.00088 -0.01327 0.00377
N4 -0.01353 -0.01135 0.00560
V1 -0.12432 -0.01738 0.00838
V2 0.12432 -0.01738 -0.00838
Se1 0.00583 -0.00083 -0.01277
Se2 0.00087 0.00379 -0.00826
Se3 -0.00087 0.00379 0.00826
Se4 -0.00583 -0.00083 0.01277
Se5 0.00266 -0.00004 -0.00529
Se6 -0.00220 -0.00561 0.02151
Se7 -0.00266 -0.00004 0.00529
Se8 0.00220 -0.00561 -0.02151
Ba1 0.00117 0.00077 -0.00301
Ba2 -0.00122 -0.00021 -0.00336
Ba3 0.00122 -0.00021 0.00336
Ba4 -0.00117 0.00077 0.00301
Ba5 0.02088 -0.00685 -0.00884
Ba6 -0.02088 -0.00685 0.00884
Ba7 -0.00021 0.00228 0.00468
Ba8 0.00337 0.04873 0.03262
Ba9 -0.00337 0.04873 -0.03262
Ba10 0.00021 0.00228 -0.00468

strain yy -1%
b1 5×5×2 0.03022130 86.81937380 86.84959511
b2 5×5×2 0.00000000 137.00000000 137.00000000
b3 5×5×2 -0.00000000 137.00000000 137.00000000
stress -0.1948 -1.3509 -0.2058 0.0000 -0.0484 0.0000
N1 -0.01456 0.01708 0.00118
N2 0.00131 0.01938 0.00334
N3 -0.00131 0.01938 -0.00334
N4 0.01456 0.01708 -0.00118
V1 0.14458 0.01075 0.00171
V2 -0.14458 0.01075 -0.00171
Se1 -0.00693 0.00072 0.01593
Se2 -0.00151 -0.00390 0.00972
Se3 0.00151 -0.00390 -0.00972
Se4 0.00693 0.00072 -0.01593
Se5 -0.00332 0.00008 0.00638
Se6 0.00318 0.00622 -0.02330
Se7 0.00332 0.00008 -0.00638
Se8 -0.00318 0.00622 0.02330
Ba1 -0.00179 -0.00082 0.00641
Ba2 0.00163 0.00022 0.00310
Ba3 -0.00163 0.00022 -0.00310
Ba4 0.00179 -0.00082 -0.00641
Ba5 -0.02107 0.00729 0.00791
Ba6 0.02107 0.00729 -0.00791
Ba7 -0.00005 -0.00295 -0.00310
Ba8 -0.00447 -0.05406 -0.03901
Ba9 0.00447 -0.05406 0.03901
Ba10 0.00005 -0.00295 0.00310

strain zz +1%
b1 5×5×2 0.01816703 86.81937380 86.83754083
b2 5×5×2 0.00000000 137.00000000 137.00000000
b3 5×5×2 -0.00000000 137.00000000 137.00000000
stress 0.2541 0.1967 1.0259 0.0000 0.0864 0.0000
N1 -0.10091 0.03246 -0.20322
N2 0.01633 0.03068 0.01321
N3 -0.01633 0.03068 -0.01321
N4 0.10091 0.03246 0.20322
V1 0.06760 -0.07369 0.16053
V2 -0.06760 -0.07369 -0.16053
Se1 0.00669 0.00103 0.00310
Se2 -0.03468 0.00733 0.02807
Se3 0.03468 0.00733 -0.02807
Se4 -0.00669 0.00103 -0.00310
Se5 0.00238 0.00047 -0.02478
Se6 -0.00092 0.00616 0.02688
Se7 -0.00238 0.00047 0.02478
Se8 0.00092 0.00616 -0.02688
Ba1 0.00055 0.00135 0.03728
Ba2 -0.00051 -0.00017 0.02168
Ba3 0.00051 -0.00017 -0.02168
Ba4 -0.00055 0.00135 -0.03728
Ba5 0.02401 0.00199 -0.05136
Ba6 -0.02401 0.00199 0.05136
Ba7 -0.01048 -0.00852 0.02923
Ba8 0.02345 0.00094 -0.02811
Ba9 -0.02345 0.00094 0.02811
Ba10 0.01048 -0.00852 -0.02923

strain zz -1%
b1 5×5×2 0.04115887 86.81937380 86.86053267
b2 5×5×2 0.00000000 137.00000000 137.00000000
b3 5×5×2 0.00000000 137.00000000 137.00000000
stress -0.2674 -0.2060 -1.1343 0.0000 -0.0962 0.0000
N1 0.10870 -0.03521 0.20648
N2 -0.01790 -0.03259 -0.01532
N3 0.01790 -0.03259 0.01532
N4 -0.10870 -0.03521 -0.20648
V1 -0.07008 0.07929 -0.16783
V2 0.07008 0.07929 0.16783
Se1 -0.00761 -0.00134 -0.00214
Se2 0.03577 -0.00856 -0.02634
Se3 -0.03577 -0.00856 0.02634
Se4 0.00761 -0.00134 0.00214
Se5 -0.00255 -0.00053 0.02761
Se6 0.00110 -0.00700 -0.02722
Se7 0.00255 -0.00053 -0.02761
Se8 -0.00110 -0.00700 0.02722
Ba1 0.00002 -0.00128 -0.03943
Ba2 0.00027 0.00022 -0.02382
Ba3 -0.00027 0.00022 0.02382
Ba4 -0.00002 -0.00128 0.03943
Ba5 -0.02512 -0.00166 0.05735
Ba6 0.02512 -0.00166 -0.05735
Ba7 0.01241 0.00937 -0.03246
Ba8 -0.02671 -0.00071 0.03428
Ba9 0.02671 -0.00071 -0.03428
Ba10 -0.01241 0.00937 0.03246

strain yz +2%
b1 5×5×2 0.02890001 86.81937380 86.84827382
b2 5×5×2 -0.00317882 137.00000000 136.99682118
b3 5×5×2 -0.00233246 137.00000000 136.99766754
stress 0.0037 -0.0057 0.0009 0.4297 -0.0030 0.0907
N1 0.02122 -0.05938 0.06129
N2 0.02324 0.01685 0.02457
N3 0.02293 -0.01388 0.02414
N4 0.02028 0.06196 0.06719
V1 -0.03557 -0.01955 -0.08696
V2 -0.04477 0.01408 -0.09464
Se1 -0.00119 -0.01167 -0.00157
Se2 -0.00964 0.01150 0.01853
Se3 -0.00855 -0.01166 0.01587
Se4 -0.00059 0.01129 -0.00217
Se5 -0.00026 0.00032 -0.00636
Se6 -0.00025 0.00479 0.00940
Se7 0.00006 -0.00036 -0.00562
Se8 -0.00104 -0.00451 0.00776
Ba1 -0.00073 0.00121 0.00641
Ba2 0.00008 -0.00537 0.00462
Ba3 -0.00007 0.00531 0.00424
Ba4 -0.00087 -0.00104 0.00379
Ba5 0.00586 -0.02812 -0.00645
Ba6 0.00482 0.02970 -0.00481
Ba7 -0.00069 0.00574 -0.00418
Ba8 0.00118 0.06681 -0.01911
Ba9 0.00479 -0.06802 -0.01057
Ba10 -0.00024 -0.00599 -0.00535

strain yz -2%
b1 5×5×2 0.02889999 86.81937380 86.84827379
b2 5×5×2 0.00317882 137.00000000 137.00317882
b3 5×5×2 0.00233247 137.00000000 137.00233247
stress 0.0037 -0.0057 0.0009 -0.4297 -0.0030 -0.0907
N1 -0.02028 0.06196 -0.06719
N2 -0.02293 -0.01388 -0.02414
N3 -0.02324 0.01685 -0.02457
N4 -0.02122 -0.05938 -0.06129
V1 0.04477 0.01408 0.09464
V2 0.03557 -0.01955 0.08696
Se1 0.00059 0.01129 0.00217
Se2 0.00855 -0.01166 -0.01587
Se3 0.00964 0.01150 -0.01853
Se4 0.00119 -0.01167 0.00157
Se5 -0.00006 -0.00036 0.00562
Se6 0.00104 -0.00451 -0.00776
Se7 0.00026 0.00032 0.00636
Se8 0.00025 0.00479 -0.00940
Ba1 0.00087 -0.00104 -0.00379
Ba2 0.00007 0.00531 -0.00424
Ba3 -0.00008 -0.00537 -0.00462
Ba4 0.00073 0.00121 -0.00641
Ba5 -0.00482 0.02970 0.00481
Ba6 -0.00586 -0.02812 0.00645
Ba7 0.00024 -0.00599 0.00535
Ba8 -0.00479 -0.06802 0.01057
Ba9 -0.00118 0.06681 0.01911
Ba10 0.00069 0.00574 0.00418

strain xz +2%
b1 5×5×2 0.02268989 86.81937380 86.84206369
b2 5×5×2 0.00000000 137.00000000 137.00000000
b3 5×5×2 -0.00000000 137.00000000 137.00000000
stress 0.0148 0.0936 0.1733 0.0000 0.5069 0.0000
N1 -0.09608 0.01774 -0.20360
N2 0.01751 0.01251 0.01250
N3 -0.01751 0.01251 -0.01250
N4 0.09608 0.01774 0.20360
V1 -0.01826 -0.02992 0.13158
V2 0.01826 -0.02992 -0.13158
Se1 -0.00259 -0.00174 0.02223
Se2 0.05787 -0.00449 -0.07640
Se3 -0.05787 -0.00449 0.07640
Se4 0.00259 -0.00174 -0.02223
Se5 -0.00821 -0.00010 -0.00257
Se6 -0.00162 0.00138 0.01181
Se7 0.00821 -0.00010 0.00257
Se8 0.00162 0.00138 -0.01181
Ba1 -0.01091 -0.00051 0.00659
Ba2 0.01295 0.00000 -0.00151
Ba3 -0.01295 0.00000 0.00151
Ba4 0.01091 -0.00051 -0.00659
Ba5 0.01080 0.00327 -0.01137
Ba6 -0.01080 0.00327 0.01137
Ba7 0.00244 0.00024 -0.00677
Ba8 0.05223 0.00164 0.02637
Ba9 -0.05223 0.00164 -0.02637
Ba10 -0.00244 0.00024 0.00677

strain xz -2%
b1 5×5×2 0.03614279 86.81937380 86.85551659
b2 5×5×2 0.00000000 137.00000000 137.00000000
b3 5×5×2 0.00000000 137.00000000 137.00000000
stress -0.0238 -0.0880 -0.1912 0.0000 -0.5069 0.0000
N1 0.09612 -0.01832 0.21058
N2 -0.01923 -0.01342 -0.01529
N3 0.01923 -0.01342 0.01529
N4 -0.09612 -0.01832 -0.21058
V1 0.01979 0.03138 -0.12467
V2 -0.01979 0.03138 0.12467
Se1 0.00234 0.00151 -0.02212
Se2 -0.05310 0.00356 0.06873
Se3 0.05310 0.00356 -0.06873
Se4 -0.00234 0.00151 0.02212
Se5 0.00782 0.00013 0.00250
Se6 0.00232 -0.00116 -0.00986
Se7 -0.00782 0.00013 -0.00250
Se8 -0.00232 -0.00116 0.00986
Ba1 0.01096 0.00045 -0.00516
Ba2 -0.01290 -0.00003 0.00183
Ba3 0.01290 -0.00003 -0.00183
Ba4 -0.01096 0.00045 0.00516
Ba5 -0.01254 -0.00256 0.00977
Ba6 0.01254 -0.00256 -0.00977
Ba7 -0.00137 -0.00036 0.00574
Ba8 -0.05721 -0.00118 -0.03429
Ba9 0.05721 -0.00118 0.03429
Ba10 0.00137 -0.00036 -0.00574

strain xy +2%
b1 5×5×2 0.02912577 86.81937380 86.84849957
b2 5×5×2 -0.00179169 137.00000000 136.99820831
b3 5×5×2 0.00014923 137.00000000 137.00014923
stress -0.0017 -0.0085 0.0054 0.0907 -0.0009 0.4303
N1 0.01548 0.01674 0.04485
N2 0.00562 -0.04393 0.01151
N3 0.00803 0.04792 0.01314
N4 0.01855 -0.01340 0.04886
V1 -0.02377 -0.24964 -0.03473
V2 -0.04242 0.24311 -0.04972
Se1 0.00112 0.00538 0.00122
Se2 0.01951 -0.00771 -0.01418
Se3 0.02080 0.00687 -0.01554
Se4 0.00083 -0.00567 -0.00064
Se5 0.00022 0.00060 0.00054
Se6 0.00097 -0.00178 0.00066
Se7 0.00004 -0.00056 0.00051
Se8 0.00115 0.00170 0.00028
Ba1 0.00011 0.00134 0.00126
Ba2 0.00020 -0.00144 0.00004
Ba3 0.00009 0.00144 0.00005
Ba4 0.00032 -0.00123 -0.00124
Ba5 -0.01450 0.04375 -0.00008
Ba6 -0.01511 -0.04213 0.00155
Ba7 -0.00086 0.00371 -0.00132
Ba8 0.00205 0.00094 -0.00519
Ba9 0.00237 -0.00235 -0.00073
Ba10 -0.00080 -0.00364 -0.00108

strain xy -2%
b1 5×5×2 0.02912578 86.81937380 86.84849958
b2 5×5×2 0.00179168 137.00000000 137.00179168
b3 5×5×2 -0.00014923 137.00000000 136.99985077
stress -0.0017 -0.0085 0.0054 -0.0907 -0.0009 -0.4303
N1 -0.01855 -0.01340 -0.04886
N2 -0.00803 0.04792 -0.01314
N3 -0.00562 -0.04393 -0.01151
N4 -0.01548 0.01674 -0.04485
V1 0.04242 0.24311 0.04972
V2 0.02377 -0.24964 0.03473
Se1 -0.00083 -0.00567 0.00064
Se2 -0.02080 0.00687 0.01554
Se3 -0.01951 -0.00771 0.01418
Se4 -0.00112 0.00538 -0.00122
Se5 -0.00004 -0.00056 -0.00051
Se6 -0.00115 0.00170 -0.00028
Se7 -0.00022 0.00060 -0.00054
Se8 -0.00097 -0.00178 -0.00066
Ba1 -0.00032 -0.00123 0.00124
Ba2 -0.00009 0.00144 -0.00005
Ba3 -0.00020 -0.00144 -0.00004
Ba4 -0.00011 0.00134 -0.00125
Ba5 0.01511 -0.04213 -0.00155
Ba6 0.01450 0.04375 0.00008
Ba7 0.00080 -0.00364 0.00108
Ba8 -0.00237 -0.00235 0.00073
Ba9 -0.00205 0.00094 0.00519
Ba10 0.00086 0.00371 0.00132
```

A change of one cycle is a polarisation of one electron's charge times that vector over the volume. For the strain zz the phases change by -0.02299, 0.00000, 0.00000 over 2%. Multiplying by the unstrained vectors, dividing by 719.80 Å³ and by the strain, and taking 1 e/Å² as 16.022 C/m² gives 0.000, 0.166, 0.000 C/m² along x, y and z. Here and below a 3×6 matrix has the polarisation along x, y and z as rows and the strains xx, yy, zz, yz, xz and xy as columns. With the atoms held, and averaged over the symmetry, the piezoelectric tensor e in C/m² is:

```
 0.000   0.000   0.000   0.021   0.000   0.013
 0.026   0.018   0.166   0.000   0.048   0.000
 0.000   0.000   0.000   0.043   0.000  -0.003
```

Real atoms don't stay put. The strain's forces on them, Λ, shift them by Φ⁻¹Λ, where Φ is the force constants, and the Born charges turn those shifts into a polarisation. The shifts, in Å for a strain of 1, are the following for one atom of each site, along x, y and z:

| Site | xx | yy | zz | yz | xz | xy |
| --- | --- | --- | --- | --- | --- | --- |
| N1 | 0.39 0.16 -0.25 | -0.84 -1.48 0.49 | -1.36 0.38 0.01 | 0.00 -1.10 -0.04 | -0.77 -0.12 -0.79 | -0.04 -0.57 0.25 |
| N2 | 0.70 -0.56 0.21 | -0.12 0.03 -0.35 | 0.83 -0.92 0.22 | 0.13 0.15 -0.03 | -0.12 0.15 -0.03 | 0.18 -0.33 -0.13 |
| V1 | -0.69 -0.76 0.13 | -1.70 -0.69 0.72 | -0.66 -1.37 0.37 | 0.03 -0.32 -0.11 | -0.03 0.20 -0.38 | 0.01 -0.58 -0.01 |
| Se1 | 0.41 0.37 -0.08 | 1.26 0.09 -0.95 | 1.16 0.54 -1.14 | -0.15 -0.09 0.05 | 0.27 -0.14 0.53 | -0.08 0.59 0.04 |
| Se2 | -0.03 0.53 1.00 | -0.68 0.34 0.51 | -0.54 0.81 0.28 | 0.27 0.27 0.33 | 1.02 -0.10 -0.82 | 0.18 0.71 -0.45 |
| Se5 | 0.03 0.20 -0.27 | 0.39 0.01 -0.45 | 0.24 0.34 -0.43 | -0.11 0.13 0.03 | -0.43 -0.06 0.24 | -0.01 0.00 0.05 |
| Se6 | 0.14 0.07 0.84 | 0.06 -0.10 0.89 | 0.29 0.19 0.86 | -0.11 0.62 0.05 | 0.74 -0.01 -0.08 | 0.03 0.49 0.07 |
| Ba1 | 0.02 0.29 -0.47 | -0.09 0.08 -0.37 | -0.32 0.47 1.12 | -0.08 -0.04 0.06 | -0.92 -0.11 0.11 | 0.02 -0.52 0.04 |
| Ba2 | -0.11 0.21 0.52 | -0.30 0.03 0.49 | -0.15 0.34 1.19 | -0.11 0.06 0.00 | 0.42 -0.07 -0.17 | -0.01 -0.05 0.04 |
| Ba5 | 2.14 0.34 0.01 | 2.05 0.13 -0.85 | 1.36 0.67 -1.91 | 0.07 0.12 -0.02 | 0.33 -0.08 0.40 | -0.30 1.07 0.07 |
| Ba7 | 0.47 -0.05 0.28 | 1.05 0.11 -0.30 | 0.80 -0.12 0.96 | -0.12 0.68 -0.19 | 0.35 0.02 0.20 | -0.09 0.54 -0.02 |
| Ba8 | -1.38 -0.79 0.99 | -0.42 1.46 0.44 | 0.49 -1.32 0.21 | 0.18 1.22 -0.13 | 1.43 0.32 -0.01 | 0.11 0.64 0.06 |

They add this to e, in C/m²:

```
 0.000   0.000   0.000   0.010   0.000  -0.096
 0.038   0.428  -0.041   0.000  -0.023   0.000
 0.000   0.000   0.000  -0.091   0.000   0.000
```

So the whole tensor is:

```
 0.000   0.000   0.000   0.031   0.000  -0.083
 0.064   0.445   0.125   0.000   0.026   0.000
 0.000   0.000   0.000  -0.048   0.000  -0.003
```

Its largest entry has a size of 0.45 ± 0.01 C/m². Worked out again, it changes by 0.003 with every frequency raised by 0.29%, as the tests moved the first frozen mode, with its noise added in quadrature.

The same shifts lower the elastic constants by ΛᵀΦ⁻¹Λ/V, from a mean of 110.4 GPa for C₁₁, C₂₂ and C₃₃ with the atoms held to 90.4. At zero field, in GPa, they are:

```
 79.6   11.7   21.8    0.0    1.4    0.0
 11.7  109.0   14.9    0.0    4.0    0.0
 21.8   14.9   82.6    0.0    3.8    0.0
  0.0    0.0    0.0   17.5    0.0    3.1
  1.4    4.0    3.8    0.0   16.4    0.0
  0.0    0.0    0.0    3.1    0.0   16.6
```

The response to a stress is d = e C⁻¹, in pC/N:

```
 0.00   0.00   0.00   2.76   0.00  -5.53
 0.00   3.97   0.77   0.00   0.41   0.00
 0.00   0.00   0.00  -2.79   0.00   0.36
```

Over all directions, the largest longitudinal coefficient, the charge on two faces for a force across them, is 4.0 ± 0.1 pC/N, along (0.00, 1.00, 0.00). Worked out again, it changes by 0.03 with every frequency raised by 0.29%, as the tests moved the first frozen mode, with its noise added in quadrature. The strained cells' mesh, cutoff and step weren't tested, and aren't in these error bars. In Kelvin's form, which doubles the shear constants, the lowest eigenvalue of the elastic constants is 27.8 GPa.

The log of the vibrations tells of the spins and the U.

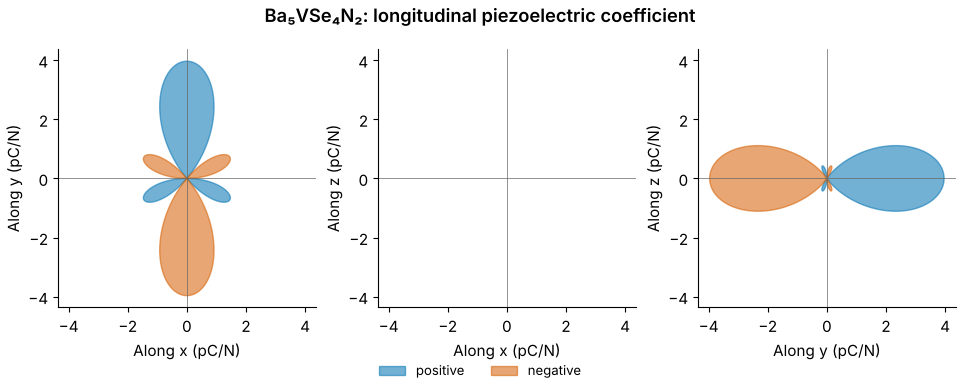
The longitudinal piezoelectric coefficient of polymorph S1 of Ba5VSe4N2 in the three Cartesian planes. The distance from the centre is its size along that direction, and the colour its sign. A plane that looks empty has almost none.

## Polarisation

The point group 2 is polar. No atom is more than 0.22 Å from a centrosymmetric arrangement in the same cell. The Born charges times the shifts from it, over the volume, give a polarisation of about 2.5 µC/cm², along (0.00, 1.00, 0.00). That is a linear estimate, with no Berry phase along the path and no barrier, so it doesn't show that a field could reverse it.

## Second harmonics

The second-harmonic coefficients weren't calculated in these runs, since third-order perturbation theory was used only without spin.

The error bars are numerical, and rounded up. They leave out the functional's own error, which is usually the larger, and all effects of temperature.

These are this log's own runs. The modes and the unstrained crystal's tensors are from those of the earlier logs, whose wall times name their builds.

```
Our DFT code, r²SCAN+rVV10+U with spin, the stress and forces of a strained cell: 24 atoms (P2_1 at rest), 5×5×2 k-points, 500 eV, 27 s (median of 12 runs) on one NVIDIA H100 GPU
```

## Limits

All values are at 0 K, for a single domain.
